# Raman spectrum: Sr2SnB12O21, polymorph F1

The nominal charges in Sr2SnB12O21 are Sr +2, Sn +2, B +3 and O -2.

The state of this polymorph that was run is F1-1.

## The Raman tensors

A vibration scatters light if it changes the polarisability. The modes are from r²SCAN+rVV10. Third-order perturbation theory in r²SCAN, in our DFT code, gives how a shift of each atom changes the cell's polarisability. It also gives an estimate of its own error.

It returned these slopes of the polarisability in Å², for a shift of each atom along each axis, and 0.0168 Å² as its estimate of any one's error. They were then made to sum to zero over the atoms, and averaged over the symmetry.

| Atom | Shift | xx | yy | zz | yz | xz | xy |
| --- | --- | --- | --- | --- | --- | --- | --- |
| B1 | x | -0.5136 | 1.1158 | 0.4354 | -0.6071 | 0.0413 | 0.4820 |
| B1 | y | 0.1234 | 0.1044 | 0.4156 | 0.1673 | 0.2205 | 0.0753 |
| B1 | z | -0.1584 | 0.8501 | -0.4235 | -0.0756 | -0.1690 | 0.2431 |
| B2 | x | -0.4311 | 0.2302 | -0.6558 | -0.5698 | 0.2258 | -0.0077 |
| B2 | y | -0.2074 | 0.1351 | -0.1190 | -0.0312 | 0.1727 | 0.1223 |
| B2 | z | -1.1106 | -0.1493 | 0.7409 | 0.0493 | 0.2728 | 0.2054 |
| B3 | x | -0.0632 | -0.2562 | 0.6153 | 0.1217 | -0.9659 | -0.1126 |
| B3 | y | -0.2397 | -0.3195 | -0.4784 | -0.2043 | 0.0482 | 0.4131 |
| B3 | z | -0.2627 | -0.0525 | -1.1359 | -0.1343 | 0.0849 | 0.0843 |
| B4 | x | -1.9523 | -0.9619 | -0.0856 | 0.1066 | -0.1141 | -0.4247 |
| B4 | y | 0.7795 | -0.2009 | -0.4658 | 0.0525 | -0.2326 | 0.3989 |
| B4 | z | 0.8056 | -0.1272 | -0.6930 | -0.0061 | 0.2807 | 0.3170 |
| B5 | x | -0.4859 | 0.2667 | 0.5270 | 0.2213 | 0.4030 | 0.4803 |
| B5 | y | -0.0593 | 1.2449 | 0.5144 | 0.0906 | 0.7300 | -0.0529 |
| B5 | z | 0.0639 | -0.1762 | 1.0177 | 0.4031 | -0.7178 | -0.1645 |
| B6 | x | -0.2727 | 0.2763 | -0.2070 | -0.3309 | 0.3839 | -0.1478 |
| B6 | y | 0.3958 | -0.2980 | 0.3349 | 0.0875 | 0.2013 | -0.3411 |
| B6 | z | -0.0466 | -0.0557 | -0.8964 | 0.0524 | -0.2403 | -0.1486 |
| B7 | x | 1.2207 | -0.2118 | 0.5622 | 0.2468 | -0.2831 | 0.6092 |
| B7 | y | 0.0333 | -1.3151 | 0.0101 | -0.2863 | -0.2211 | 0.3350 |
| B7 | z | 1.0182 | 0.6927 | -1.3680 | -0.0303 | -0.0916 | 0.1738 |
| B8 | x | 0.6065 | 0.3118 | 0.1324 | 0.2121 | -0.1300 | -0.1580 |
| B8 | y | 0.8587 | 0.7732 | -0.7626 | -0.2696 | -0.4350 | -0.1081 |
| B8 | z | 0.2000 | -0.1301 | 0.3843 | 0.2277 | 0.3485 | 0.4321 |
| B9 | x | -0.5509 | -0.3194 | 0.3874 | 0.5450 | 0.7486 | 0.3636 |
| B9 | y | -0.1861 | -0.1680 | 0.0690 | 0.9532 | 0.5367 | -0.1819 |
| B9 | z | 0.4071 | 0.2399 | 1.0493 | 0.1907 | -0.1896 | -0.2755 |
| B10 | x | 0.0953 | 0.5949 | -0.3599 | -0.2357 | 0.2228 | -0.3112 |
| B10 | y | 0.9288 | -0.0519 | -0.9368 | 0.6185 | 0.1429 | -0.2830 |
| B10 | z | 0.2310 | -1.3588 | -0.4402 | 1.0386 | 0.1530 | -0.8527 |
| B11 | x | -0.0890 | -0.1842 | 0.0203 | 0.1334 | -0.2306 | -0.1221 |
| B11 | y | -0.4852 | -1.1522 | 0.9416 | -0.3657 | -0.2467 | 0.4036 |
| B11 | z | 0.0783 | -0.0073 | 0.2063 | -0.1441 | 0.0018 | -0.0244 |
| B12 | x | 0.2989 | -0.1874 | -0.8327 | 0.3044 | 0.0220 | -0.1806 |
| B12 | y | -0.0334 | -0.3733 | 0.7199 | 0.1956 | -0.4240 | -0.0744 |
| B12 | z | 0.1695 | -0.1688 | -0.4408 | -0.1277 | 0.6085 | 0.3632 |
| O1 | x | -0.0352 | -0.1347 | 0.2862 | 0.2435 | 0.4728 | 0.1868 |
| O1 | y | 0.0106 | 0.8866 | 0.0092 | 0.0019 | 0.2528 | -0.1965 |
| O1 | z | 0.4780 | -0.0320 | 1.5119 | 0.4365 | 0.3531 | -0.0890 |
| O2 | x | 0.1311 | -0.4923 | -0.3081 | 0.4086 | -0.1484 | -0.0413 |
| O2 | y | -0.1052 | 0.0891 | -0.1518 | -0.5639 | 0.0952 | -0.0607 |
| O2 | z | -0.1650 | -0.2300 | 0.5167 | -0.2861 | -0.1456 | 0.1206 |
| O3 | x | -0.9328 | -0.7804 | -0.6345 | -0.1710 | 0.3226 | 0.2011 |
| O3 | y | -0.1512 | 2.0085 | 0.4319 | -0.6627 | -0.1661 | -0.0406 |
| O3 | z | 0.8950 | 0.3336 | 0.9397 | 0.2178 | -0.3645 | 0.1756 |
| O4 | x | 0.4059 | 0.0531 | 0.2572 | 0.0507 | -0.1059 | 0.1810 |
| O4 | y | 0.1159 | 0.6880 | 0.3368 | 0.1302 | -0.0048 | -0.1190 |
| O4 | z | -0.5138 | 0.3180 | -0.2195 | 0.0884 | -0.2021 | -0.0458 |
| O5 | x | 1.0972 | 0.0867 | 0.2125 | 0.0255 | 0.2118 | -0.0930 |
| O5 | y | 0.0326 | -0.5646 | -0.4395 | 0.4406 | -0.0580 | -0.1354 |
| O5 | z | 0.4876 | 0.1889 | 1.0674 | -0.2583 | 0.1192 | -0.1182 |
| O6 | x | 0.8916 | 0.6513 | 0.2104 | -0.0046 | -0.0871 | -0.5161 |
| O6 | y | -0.3226 | -0.9494 | -0.2218 | 0.0216 | -0.2438 | 0.2810 |
| O6 | z | -0.0064 | 0.0057 | -0.7526 | -0.2520 | -0.1231 | -0.1459 |
| O7 | x | -0.8161 | -0.3053 | 0.1406 | -0.0364 | -0.3693 | -0.3513 |
| O7 | y | -0.4279 | -0.8929 | -0.5096 | -0.1280 | -0.0400 | -0.5150 |
| O7 | z | -0.6117 | -0.7836 | -1.7090 | -0.2551 | 0.0678 | 0.0498 |
| O8 | x | 0.1743 | -0.1480 | 0.3871 | 0.0358 | 0.1571 | 0.3467 |
| O8 | y | -0.1939 | 0.2378 | 0.0567 | 0.0535 | -0.0020 | -0.5291 |
| O8 | z | 0.2675 | 0.5226 | 1.3767 | 0.2692 | 0.5704 | 0.0173 |
| O9 | x | -0.9856 | -0.8321 | -0.5364 | 0.2204 | -0.0420 | 0.3053 |
| O9 | y | -0.3227 | -0.6418 | -0.1381 | -0.1950 | 0.1079 | -0.0969 |
| O9 | z | -0.1540 | 0.0140 | -0.5099 | -0.4086 | -0.0507 | 0.2103 |
| O10 | x | -0.7715 | -0.0199 | -0.2783 | -0.2297 | 0.2266 | 0.4506 |
| O10 | y | 1.0766 | 1.3730 | 0.3368 | 0.0921 | -0.3658 | -0.1866 |
| O10 | z | 0.6974 | -0.0236 | -0.7957 | 0.5074 | -0.1052 | -0.2999 |
| O11 | x | -0.0021 | -0.1318 | -0.2238 | -0.0741 | -0.0670 | 0.1628 |
| O11 | y | 0.2849 | 0.4652 | 0.8148 | 0.2764 | -0.0532 | -0.0911 |
| O11 | z | -0.4727 | 0.0013 | -0.6478 | 0.2359 | -0.5471 | -0.3393 |
| O12 | x | -0.7394 | -0.9094 | -0.8333 | -0.1338 | 0.0999 | -0.3699 |
| O12 | y | -0.1811 | -0.2336 | -0.7168 | 0.1435 | 0.1065 | -0.0646 |
| O12 | z | 0.8807 | 0.4140 | 0.7665 | -0.2743 | 0.0018 | 0.1654 |
| O13 | x | -0.8561 | -0.1760 | -0.9330 | -0.3061 | -0.0245 | 0.4471 |
| O13 | y | 0.7210 | 1.7223 | 0.6859 | -0.2073 | -0.1669 | 0.0825 |
| O13 | z | 0.0632 | -0.2522 | 0.0988 | 0.5312 | -0.2409 | -0.1076 |
| O14 | x | -1.0135 | -0.3192 | 0.0573 | -0.0621 | 0.0059 | -0.3360 |
| O14 | y | -0.1815 | -0.7781 | -0.8573 | -0.3186 | 0.0063 | -0.3948 |
| O14 | z | 0.1161 | -0.2530 | -1.3058 | -0.1922 | 0.0523 | 0.0056 |
| O15 | x | -0.5544 | -0.3126 | -1.0199 | -0.2129 | -0.1754 | 0.1747 |
| O15 | y | -0.3798 | 0.3011 | -0.1720 | 0.0261 | 0.1400 | -0.1159 |
| O15 | z | -1.4533 | -0.5136 | -1.9887 | -0.1537 | -0.3795 | -0.3354 |
| O16 | x | 0.6905 | 0.6474 | 0.0332 | -0.0957 | -0.0211 | -0.5132 |
| O16 | y | -0.5558 | -0.7432 | -0.3444 | -0.1862 | -0.2877 | 0.5459 |
| O16 | z | 0.0275 | 0.1041 | -0.2055 | -0.2587 | -0.2551 | -0.1026 |
| O17 | x | -0.1458 | -0.3572 | -0.0993 | 0.3729 | -0.2004 | -0.0367 |
| O17 | y | -0.3876 | -0.2831 | -0.5171 | -0.6049 | 0.3758 | 0.1376 |
| O17 | z | 0.1154 | -0.3055 | -0.2323 | -0.2296 | -0.2133 | 0.0751 |
| O18 | x | -0.0136 | 0.0226 | 0.1059 | -0.1356 | -0.4388 | -0.0032 |
| O18 | y | 0.0742 | 0.6793 | 0.5638 | 0.2300 | -0.0377 | -0.0747 |
| O18 | z | -0.9544 | 0.0623 | 0.6828 | 0.1845 | -0.2988 | -0.3170 |
| O19 | x | 1.3524 | 0.7346 | 0.5746 | -0.2818 | -0.1931 | 0.0120 |
| O19 | y | 0.4850 | 0.5694 | -0.5105 | 0.1160 | -0.1426 | 0.0032 |
| O19 | z | -0.2916 | -0.5481 | -0.3035 | -0.2131 | -0.0336 | 0.0285 |
| O20 | x | -1.7997 | -1.3280 | -0.6606 | 0.2123 | -0.0505 | 0.3346 |
| O20 | y | 1.0272 | 1.6348 | 1.0047 | -0.6054 | -0.3661 | -0.5954 |
| O20 | z | -0.5041 | 0.0413 | -0.1635 | -0.4238 | -0.1098 | 0.3157 |
| O21 | x | -0.5476 | -0.0483 | 0.2140 | -0.2575 | -0.5318 | -0.7778 |
| O21 | y | -0.8550 | -0.1368 | 0.0906 | -0.3036 | -0.0780 | -0.6382 |
| O21 | z | -1.3995 | -0.9367 | -1.2449 | -0.2956 | 0.1018 | -0.1699 |
| Sr1 | x | 0.4378 | -0.1085 | 0.1098 | 0.1371 | -0.0705 | 0.2509 |
| Sr1 | y | -0.0201 | -0.0799 | -0.0859 | 0.0610 | 0.0663 | 0.0667 |
| Sr1 | z | 0.1350 | 0.5206 | 0.0036 | -0.2597 | -0.0409 | 0.0129 |
| Sr2 | x | 0.5976 | 0.1564 | 0.1172 | -0.1498 | 0.2405 | 0.1445 |
| Sr2 | y | -0.1722 | -0.1480 | 0.0896 | 0.1693 | -0.0151 | 0.0095 |
| Sr2 | z | -0.0683 | 0.2322 | 0.4224 | -0.3303 | -0.0045 | 0.0904 |
| Sn1 | x | 5.5725 | 3.3769 | 2.2822 | 0.2962 | 0.4649 | -0.6299 |
| Sn1 | y | -1.4798 | -3.5824 | 0.0011 | 1.0051 | 0.3842 | 2.0214 |
| Sn1 | z | 1.0360 | 1.5629 | 4.6912 | 0.1763 | 1.5066 | 0.4503 |

Summing over the atoms with a mode's eigenvector, over the roots of the masses, gives its Raman tensor, in Å²/√amu. A degenerate mode has one for each partner.

| cm⁻¹ | Symmetry | xx | yy | zz | yz | xz | xy |
| --- | --- | --- | --- | --- | --- | --- | --- |
| 26.4 | A | 0.286 | -0.042 | -0.109 | 0.074 | -0.037 | 0.027 |
| 97.5 | A | -0.015 | -0.079 | 0.188 | 0.044 | 0.077 | 0.111 |
| 101.3 | A | 0.091 | 0.046 | 0.070 | 0.024 | 0.032 | 0.012 |
| 112.2 | A | 0.403 | 0.398 | 0.320 | -0.007 | 0.065 | -0.078 |
| 117.7 | A | 0.078 | -0.072 | 0.151 | 0.066 | 0.070 | 0.109 |
| 127.4 | A | -0.066 | -0.047 | -0.044 | -0.014 | 0.029 | -0.003 |
| 131.8 | A | 0.062 | 0.105 | 0.078 | -0.007 | 0.005 | -0.042 |
| 149.4 | A | -0.321 | -0.276 | -0.282 | 0.018 | -0.043 | 0.076 |
| 160.6 | A | 0.061 | 0.099 | -0.141 | -0.039 | -0.064 | -0.094 |
| 176.9 | A | -0.185 | -0.050 | -0.031 | -0.046 | 0.015 | -0.046 |
| 180.9 | A | -0.034 | 0.009 | -0.040 | -0.008 | -0.018 | -0.015 |
| 219.3 | A | 0.220 | 0.093 | 0.168 | 0.053 | -0.005 | -0.021 |
| 221.3 | A | 0.056 | -0.063 | 0.106 | 0.071 | 0.060 | 0.040 |
| 251.0 | A | -0.295 | -0.207 | -0.070 | -0.019 | -0.011 | 0.013 |
| 255.4 | A | 0.019 | 0.013 | 0.010 | 0.010 | -0.013 | 0.049 |
| 262.5 | A | -0.020 | 0.303 | -0.091 | -0.159 | -0.070 | -0.129 |
| 268.9 | A | 0.137 | 0.287 | -0.088 | -0.127 | 0.118 | 0.238 |
| 295.7 | A | -0.219 | -0.233 | -0.085 | 0.036 | 0.008 | 0.137 |
| 300.9 | A | 0.000 | 0.042 | -0.199 | -0.035 | -0.074 | 0.003 |
| 301.1 | A | 0.065 | 0.028 | 0.226 | 0.019 | 0.027 | 0.115 |
| 307.1 | A | -0.162 | -0.099 | -0.014 | -0.025 | -0.027 | -0.017 |
| 318.3 | A | -0.150 | 0.102 | 0.187 | -0.107 | -0.009 | 0.031 |
| 348.9 | A | 0.064 | 0.000 | 0.143 | 0.064 | 0.040 | 0.105 |
| 351.7 | A | -0.001 | -0.023 | 0.127 | 0.077 | -0.049 | -0.044 |
| 356.4 | A | -0.097 | -0.083 | -0.172 | -0.100 | 0.132 | 0.084 |
| 377.3 | A | 0.001 | -0.055 | -0.102 | 0.007 | -0.003 | 0.069 |
| 382.0 | A | 0.131 | 0.094 | 0.083 | 0.006 | 0.070 | -0.023 |
| 405.6 | A | -0.069 | -0.053 | -0.003 | -0.002 | 0.040 | -0.011 |
| 406.4 | A | -0.351 | -0.445 | -0.329 | 0.016 | -0.011 | -0.088 |
| 412.8 | A | -0.068 | -0.017 | -0.024 | 0.002 | 0.026 | -0.029 |
| 432.5 | A | -0.091 | -0.062 | 0.007 | 0.001 | 0.011 | 0.065 |
| 437.5 | A | -0.135 | -0.025 | -0.286 | -0.047 | -0.073 | -0.051 |
| 449.8 | A | -0.109 | -0.080 | 0.230 | 0.022 | 0.071 | 0.104 |
| 471.3 | A | -0.207 | -0.205 | -0.257 | 0.036 | 0.012 | 0.056 |
| 474.5 | A | -0.178 | -0.155 | -0.191 | 0.003 | -0.108 | 0.010 |
| 479.5 | A | 0.290 | 0.089 | 0.463 | 0.090 | -0.136 | -0.184 |
| 496.9 | A | -0.085 | -0.032 | -0.100 | -0.040 | -0.014 | -0.037 |
| 501.6 | A | 0.060 | 0.049 | 0.015 | 0.002 | 0.008 | 0.038 |
| 509.8 | A | -0.069 | 0.036 | 0.092 | -0.037 | 0.012 | -0.005 |
| 519.8 | A | -0.332 | -0.243 | -0.195 | 0.016 | -0.020 | 0.094 |
| 522.7 | A | 0.162 | 0.131 | 0.092 | -0.060 | 0.041 | -0.036 |
| 547.0 | A | -0.280 | -0.179 | -0.365 | -0.073 | 0.160 | 0.066 |
| 573.1 | A | -0.174 | -0.052 | -0.166 | -0.026 | -0.001 | -0.032 |
| 580.2 | A | -0.025 | -0.132 | 0.023 | 0.070 | 0.033 | 0.057 |
| 594.3 | A | 0.033 | 0.029 | 0.018 | -0.013 | 0.019 | -0.024 |
| 596.3 | A | -0.069 | -0.050 | 0.048 | 0.029 | 0.068 | 0.091 |
| 609.5 | A | 0.074 | 0.101 | 0.068 | 0.053 | 0.065 | 0.066 |
| 614.0 | A | 0.041 | 0.145 | -0.041 | -0.019 | -0.014 | -0.030 |
| 620.8 | A | 0.127 | -0.009 | -0.120 | -0.015 | 0.037 | -0.003 |
| 623.8 | A | -0.025 | 0.218 | 0.129 | 0.202 | 0.010 | -0.060 |
| 626.2 | A | -0.108 | -0.233 | -0.302 | -0.008 | -0.196 | 0.053 |
| 632.0 | A | -0.020 | -0.258 | 0.036 | -0.081 | -0.039 | 0.000 |
| 638.7 | A | 0.182 | 0.465 | 0.206 | 0.161 | 0.096 | -0.067 |
| 648.6 | A | -0.044 | 0.085 | -0.107 | -0.029 | -0.040 | -0.096 |
| 650.2 | A | -0.059 | 0.125 | -0.009 | -0.073 | -0.057 | -0.055 |
| 655.5 | A | -0.037 | 0.149 | -0.072 | -0.142 | -0.070 | -0.069 |
| 659.3 | A | -0.153 | -0.255 | -0.168 | -0.020 | 0.054 | 0.147 |
| 684.0 | A | -0.132 | 0.115 | 0.080 | 0.181 | -0.062 | -0.008 |
| 687.0 | A | 0.212 | 0.240 | -0.007 | 0.001 | -0.059 | -0.093 |
| 699.6 | A | 0.068 | 0.011 | 0.130 | -0.093 | 0.081 | -0.010 |
| 701.4 | A | -0.010 | -0.023 | -0.249 | -0.016 | 0.092 | 0.036 |
| 720.9 | A | 0.031 | 0.057 | 0.265 | 0.055 | -0.029 | -0.034 |
| 745.0 | A | -0.011 | -0.069 | 0.070 | 0.146 | -0.210 | -0.030 |
| 761.3 | A | 0.121 | 0.045 | 0.175 | -0.071 | -0.005 | -0.037 |
| 768.2 | A | 0.082 | -0.061 | 0.042 | 0.074 | 0.013 | -0.051 |
| 783.7 | A | -0.275 | -0.078 | -0.178 | 0.064 | -0.004 | -0.037 |
| 791.5 | A | 0.140 | 0.043 | 0.160 | 0.022 | -0.007 | 0.018 |
| 797.1 | A | -0.246 | -0.018 | 0.158 | -0.042 | 0.020 | 0.015 |
| 803.6 | A | 0.017 | -0.123 | -0.079 | 0.033 | 0.050 | 0.103 |
| 818.2 | A | -0.171 | -0.014 | -0.099 | 0.150 | 0.054 | -0.031 |
| 826.5 | A | -0.210 | 0.039 | -0.006 | -0.132 | -0.034 | 0.011 |
| 834.0 | A | 0.136 | 0.027 | 0.241 | 0.062 | 0.041 | -0.030 |
| 848.3 | A | 0.148 | 0.027 | 0.071 | -0.031 | 0.023 | 0.098 |
| 872.3 | A | 0.028 | -0.005 | -0.182 | 0.128 | 0.069 | -0.012 |
| 874.6 | A | -0.354 | -0.052 | 0.212 | 0.081 | 0.033 | -0.010 |
| 881.8 | A | 0.159 | 0.041 | -0.293 | -0.085 | 0.019 | 0.108 |
| 886.1 | A | 0.191 | 0.008 | -0.084 | 0.115 | -0.052 | -0.105 |
| 895.2 | A | -0.108 | 0.097 | -0.094 | -0.084 | -0.045 | 0.017 |
| 920.3 | A | 0.159 | 0.251 | -0.215 | 0.084 | -0.005 | -0.076 |
| 929.2 | A | -0.022 | -0.089 | 0.054 | 0.108 | 0.091 | 0.108 |
| 945.9 | A | 0.006 | -0.079 | 0.196 | 0.085 | 0.062 | 0.141 |
| 970.4 | A | 0.170 | 0.317 | -0.211 | -0.145 | -0.104 | -0.105 |
| 985.2 | A | 0.278 | 0.001 | 0.129 | 0.059 | -0.007 | 0.233 |
| 1002.4 | A | 0.028 | -0.213 | -0.114 | 0.051 | -0.097 | -0.018 |
| 1014.2 | A | -0.003 | 0.405 | 0.057 | 0.124 | 0.244 | -0.006 |
| 1020.1 | A | -0.009 | 0.000 | -0.238 | 0.005 | -0.052 | -0.067 |
| 1036.7 | A | -0.177 | 0.143 | 0.309 | -0.158 | -0.075 | -0.057 |
| 1042.5 | A | -0.053 | -0.110 | -0.163 | 0.018 | 0.091 | -0.022 |
| 1053.5 | A | 0.188 | 0.358 | 0.156 | -0.056 | 0.019 | 0.078 |
| 1069.5 | A | -0.122 | -0.313 | 0.017 | 0.036 | -0.003 | 0.013 |
| 1074.8 | A | -0.050 | -0.080 | -0.297 | 0.105 | 0.026 | -0.094 |
| 1088.3 | A | 0.121 | 0.443 | 0.043 | -0.112 | -0.029 | 0.149 |
| 1096.8 | A | 0.487 | 0.230 | 0.094 | 0.069 | -0.224 | 0.024 |
| 1107.4 | A | -0.540 | -0.301 | -0.178 | -0.003 | 0.067 | -0.088 |
| 1112.4 | A | 0.128 | 0.006 | -0.182 | 0.014 | 0.354 | -0.070 |
| 1128.7 | A | -0.235 | -0.164 | -0.020 | 0.090 | 0.009 | -0.002 |
| 1133.4 | A | 0.029 | 0.184 | -0.135 | -0.065 | -0.006 | -0.125 |
| 1157.2 | A | 0.175 | 0.067 | -0.194 | -0.273 | -0.157 | 0.163 |
| 1172.4 | A | -0.511 | 0.075 | 0.287 | -0.136 | -0.143 | 0.026 |
| 1185.3 | A | -0.147 | -0.068 | 0.043 | -0.011 | 0.082 | -0.136 |
| 1186.6 | A | 0.141 | -0.069 | 0.184 | 0.114 | 0.045 | -0.143 |
| 1206.9 | A | 0.181 | -0.243 | -0.670 | 0.134 | -0.095 | -0.109 |
| 1220.1 | A | 0.201 | -0.240 | 0.326 | 0.164 | -0.018 | 0.060 |
| 1225.2 | A | 0.007 | 0.100 | -0.249 | 0.010 | 0.092 | 0.012 |
| 1254.0 | A | 0.135 | -0.369 | 0.082 | 0.206 | -0.110 | -0.206 |

## The lines of a powder

A powder sees only a tensor's mean a and its anisotropy γ, summed in squares over any partners. The activity, here for each primitive cell, is 45a² + 7γ², and the depolarisation ratio is 3γ²/(45a² + 4γ²), which is 0.75 unless the mode keeps the whole symmetry. For the strongest line, at 26 cm⁻¹ (A), a² = 0.0020 and γ² = 0.1563 Å⁴/amu, so 45a² + 7γ² = 1.18. A line's area is the activity times (ν₀ − ν)⁴ (n + 1)/ν, where ν₀ is the laser's 18,797 cm⁻¹ and n is the mode's occupation, here 7.414 at 300 K. These modes include polar ones. Light that is sent straight back makes a wave along its own path, whose field mixes those modes and moves some of their scattering to other frequencies. So the waves were found for 300 directions, and each one's scattering was shared among the modes that it is made of, with a weight of 1/(1 + (Δ/15 cm⁻¹)⁴) for its distance Δ from each. That usually lowers a polar line's activity, and mixing can raise it. The depolarisation ratios are those of the plain tensors. For this line the activity that is seen becomes 0.70. As the share of the light that is sent straight back, this line's is 53.5 × 10⁻⁹ per cm and steradian.

| cm⁻¹ | Symmetry | a² | γ² | Activity (Å⁴/amu) | Activity seen | Depolarisation | Area (strongest = 100) | Kinetic energy and motion |
| --- | --- | --- | --- | --- | --- | --- | --- | --- |
| 26.4 | A | 0.0020 | 0.156 | 1.18 | 0.701 | 0.66 | 100.0 | Sn 79%, O 16% |
| 97.5 | A | 0.0010 | 0.119 | 0.879 | 1.00 | 0.69 | 12.1 | Sn 61%, Sr 32% |
| 101.3 | A | 0.0048 | 0.0067 | 0.261 | 0.452 | 0.08 | 5.1 | Sr 91% |
| 112.2 | A | 0.140 | 0.0374 | 6.55 | 5.74 | 0.02 | 53.9 | Sn 72%, Sr 19% |
| 117.7 | A | 0.0027 | 0.102 | 0.837 | 0.691 | 0.58 | 6.0 | Sr 59%, Sn 18%, O 17% |
| 127.4 | A | 0.0027 | 0.0035 | 0.147 | 0.169 | 0.08 | 1.3 | Sr 93% |
| 131.8 | A | 0.0067 | 0.0069 | 0.349 | 0.303 | 0.06 | 2.1 | Sr 83% |
| 149.4 | A | 0.0859 | 0.0257 | 4.05 | 2.53 | 0.02 | 14.4 | Sr 58%, O 29% |
| 160.6 | A | 0 | 0.0939 | 0.659 | 0.907 | 0.75 | 4.6 | Sr 56%, O 31% |
| 176.9 | A | 0.0079 | 0.0345 | 0.595 | 0.626 | 0.21 | 2.7 | O 77% |
| 180.9 | A | 0.0005 | 0.0039 | 0.0486 | 0.336 | 0.32 | 1.4 | O 79% |
| 219.3 | A | 0.0256 | 0.0222 | 1.31 | 1.33 | 0.05 | 4.0 | O 88% |
| 221.3 | A | 0.0011 | 0.0536 | 0.425 | 0.443 | 0.61 | 1.3 | O 88% |
| 251.0 | A | 0.0364 | 0.0404 | 1.92 | 1.94 | 0.07 | 4.7 | O 86% |
| 255.4 | A | 0.0002 | 0.0081 | 0.0655 | 0.0653 | 0.59 | 0.2 | O 86% |
| 262.5 | A | 0.0041 | 0.273 | 2.09 | 2.24 | 0.64 | 5.1 | O 96% |
| 268.9 | A | 0.0125 | 0.368 | 3.14 | 3.00 | 0.54 | 6.5 | O 88% |
| 295.7 | A | 0.0321 | 0.0808 | 2.01 | 2.03 | 0.14 | 3.8 | O 84% |
| 300.9 | A | 0.0027 | 0.0697 | 0.611 | 0.525 | 0.52 | 1.0 | O 84%, B 15% |
| 301.1 | A | 0.0113 | 0.0759 | 1.04 | 1.11 | 0.28 | 2.0 | O 85% |
| 307.1 | A | 0.0084 | 0.0215 | 0.527 | 0.539 | 0.14 | 1.0 | O 84%, B 15% |
| 318.3 | A | 0.0022 | 0.130 | 1.00 | 1.05 | 0.63 | 1.8 | O 94% |
| 348.9 | A | 0.0048 | 0.0657 | 0.674 | 0.668 | 0.41 | 1.0 | O 84%, B 15% |
| 351.7 | A | 0.0012 | 0.0504 | 0.406 | 0.321 | 0.59 | 0.5 | O 86% |
| 356.4 | A | 0.0138 | 0.111 | 1.40 | 1.40 | 0.31 | 2.0 | O 92% |
| 377.3 | A | 0.0027 | 0.0224 | 0.278 | 0.273 | 0.32 | 0.4 | O 78%, B 21% |
| 382.0 | A | 0.0105 | 0.0182 | 0.600 | 0.617 | 0.10 | 0.8 | O 78%, B 21% |
| 405.6 | A | 0.0017 | 0.0087 | 0.138 | 0.113 | 0.23 | 0.1 | O 90% |
| 406.4 | A | 0.141 | 0.0357 | 6.58 | 6.55 | 0.02 | 7.7 | O 95% |
| 412.8 | A | 0.0013 | 0.0069 | 0.108 | 0.101 | 0.24 | 0.1 | O 90% |
| 432.5 | A | 0.0024 | 0.0206 | 0.250 | 0.248 | 0.33 | 0.3 | O 78%, B 22% |
| 437.5 | A | 0.0220 | 0.0817 | 1.56 | 1.59 | 0.19 | 1.7 | O 79%, B 21% |
| 449.8 | A | 0.0002 | 0.155 | 1.09 | 1.05 | 0.74 | 1.1 | O 78%, B 22% |
| 471.3 | A | 0.0497 | 0.0165 | 2.35 | 2.34 | 0.02 | 2.3 | O 83%, B 17% |
| 474.5 | A | 0.0305 | 0.0363 | 1.63 | 1.68 | 0.07 | 1.6 | O 83%, B 17% |
| 479.5 | A | 0.0788 | 0.287 | 5.56 | 5.51 | 0.18 | 5.2 | O 87% |
| 496.9 | A | 0.0053 | 0.0132 | 0.329 | 0.327 | 0.14 | 0.3 | O 73%, B 27% |
| 501.6 | A | 0.0017 | 0.0062 | 0.120 | 0.123 | 0.18 | 0.1 | O 72%, B 28% |
| 509.8 | A | 0.0004 | 0.0246 | 0.189 | 0.219 | 0.64 | 0.2 | O 94% |
| 519.8 | A | 0.0659 | 0.0428 | 3.26 | 3.20 | 0.04 | 2.7 | O 83%, B 17% |
| 522.7 | A | 0.0164 | 0.0234 | 0.904 | 1.01 | 0.08 | 0.8 | O 82%, B 18% |
| 547.0 | A | 0.0754 | 0.132 | 4.32 | 4.22 | 0.10 | 3.3 | O 58%, B 42% |
| 573.1 | A | 0.0170 | 0.0193 | 0.901 | 0.896 | 0.07 | 0.7 | O 75%, B 24% |
| 580.2 | A | 0.0020 | 0.0468 | 0.419 | 0.417 | 0.50 | 0.3 | O 77%, B 23% |
| 594.3 | A | 0.0007 | 0.0035 | 0.0566 | 0.0506 | 0.22 | 0.0 | O 73%, B 27% |
| 596.3 | A | 0.0006 | 0.0535 | 0.400 | 0.412 | 0.67 | 0.3 | O 74%, B 26% |
| 609.5 | A | 0.0066 | 0.0352 | 0.543 | 0.535 | 0.24 | 0.4 | O 62%, B 38% |
| 614.0 | A | 0.0023 | 0.0306 | 0.318 | 0.334 | 0.40 | 0.2 | O 77%, B 23% |
| 620.8 | A | 0 | 0.0509 | 0.356 | 0.334 | 0.75 | 0.2 | O 58%, B 42% |
| 623.8 | A | 0.0116 | 0.179 | 1.77 | 1.46 | 0.43 | 1.0 | O 69%, B 31% |
| 626.2 | A | 0.0460 | 0.152 | 3.14 | 3.20 | 0.17 | 2.1 | O 68%, B 32% |
| 632.0 | A | 0.0065 | 0.0977 | 0.977 | 0.930 | 0.43 | 0.6 | O 61%, B 39% |
| 638.7 | A | 0.0809 | 0.192 | 4.99 | 5.27 | 0.13 | 3.4 | O 65%, B 35% |
| 648.6 | A | 0.0005 | 0.0642 | 0.471 | 0.476 | 0.69 | 0.3 | O 67%, B 33% |
| 650.2 | A | 0.0004 | 0.0617 | 0.448 | 0.332 | 0.70 | 0.2 | B 60%, O 40%; stretches B–O |
| 655.5 | A | 0.0002 | 0.132 | 0.935 | 0.763 | 0.74 | 0.5 | O 70%, B 30% |
| 659.3 | A | 0.0369 | 0.0841 | 2.25 | 2.19 | 0.13 | 1.4 | O 67%, B 33% |
| 684.0 | A | 0.0004 | 0.164 | 1.17 | 1.10 | 0.73 | 0.7 | B 54%, O 46%; stretches B–O |
| 687.0 | A | 0.0221 | 0.0910 | 1.63 | 1.35 | 0.20 | 0.8 | O 59%, B 41%; stretches B–O |
| 699.6 | A | 0.0048 | 0.0566 | 0.614 | 0.643 | 0.38 | 0.4 | B 53%, O 47%; stretches B–O |
| 701.4 | A | 0.0088 | 0.0839 | 0.985 | 0.922 | 0.34 | 0.5 | O 58%, B 41%; stretches B–O |
| 720.9 | A | 0.0139 | 0.0643 | 1.08 | 1.06 | 0.22 | 0.6 | O 60%, B 40%; stretches B–O |
| 745.0 | A | 0 | 0.213 | 1.49 | 0.753 | 0.75 | 0.4 | O 59%, B 41%; stretches B–O |
| 761.3 | A | 0.0129 | 0.0323 | 0.807 | 0.927 | 0.14 | 0.5 | O 69%, B 31%; stretches B–O |
| 768.2 | A | 0.0004 | 0.0409 | 0.306 | 0.362 | 0.67 | 0.2 | O 68%, B 32%; stretches B–O |
| 783.7 | A | 0.0314 | 0.0455 | 1.73 | 1.75 | 0.09 | 0.9 | O 73%, B 27%; stretches B–O |
| 791.5 | A | 0.0131 | 0.0144 | 0.691 | 0.781 | 0.07 | 0.4 | O 66%, B 34%; stretches B–O |
| 797.1 | A | 0.0013 | 0.131 | 0.971 | 0.768 | 0.68 | 0.4 | O 87%; stretches B–O |
| 803.6 | A | 0.0038 | 0.0580 | 0.578 | 0.403 | 0.43 | 0.2 | O 54%, B 46%; stretches B–O |
| 818.2 | A | 0.0090 | 0.0979 | 1.09 | 0.727 | 0.37 | 0.3 | O 88% |
| 826.5 | A | 0.0035 | 0.109 | 0.919 | 0.932 | 0.55 | 0.4 | O 69%, B 31%; stretches B–O |
| 834.0 | A | 0.0181 | 0.0533 | 1.19 | 1.13 | 0.16 | 0.5 | O 69%, B 31%; stretches B–O |
| 848.3 | A | 0.0067 | 0.0445 | 0.613 | 0.780 | 0.28 | 0.3 | O 60%, B 40%; stretches B–O |
| 872.3 | A | 0.0028 | 0.102 | 0.841 | 0.689 | 0.57 | 0.3 | O 53%, B 47%; stretches B–O |
| 874.6 | A | 0.0042 | 0.264 | 2.04 | 1.76 | 0.64 | 0.8 | O 55%, B 45%; stretches B–O |
| 881.8 | A | 0.0010 | 0.223 | 1.60 | 1.37 | 0.72 | 0.6 | O 51%, B 48%; stretches B–O |
| 886.1 | A | 0.0015 | 0.140 | 1.04 | 0.961 | 0.67 | 0.4 | O 55%, B 45%; stretches B–O |
| 895.2 | A | 0.0012 | 0.0674 | 0.526 | 0.669 | 0.62 | 0.3 | O 50%, B 50%; stretches B–O |
| 920.3 | A | 0.0042 | 0.221 | 1.74 | 1.40 | 0.62 | 0.6 | B 61%, O 39%; stretches B–O |
| 929.2 | A | 0.0004 | 0.111 | 0.792 | 0.611 | 0.72 | 0.2 | B 52%, O 48%; stretches B–O |
| 945.9 | A | 0.0017 | 0.152 | 1.14 | 1.25 | 0.67 | 0.5 | B 66%, O 34%; stretches B–O |
| 970.4 | A | 0.0085 | 0.352 | 2.84 | 1.99 | 0.59 | 0.8 | B 51%, O 49%; stretches B–O |
| 985.2 | A | 0.0185 | 0.232 | 2.45 | 1.57 | 0.40 | 0.6 | B 59%, O 41%; stretches B–O |
| 1002.4 | A | 0.0100 | 0.0809 | 1.01 | 1.31 | 0.31 | 0.5 | B 59%, O 41%; stretches B–O |
| 1014.2 | A | 0.0233 | 0.370 | 3.64 | 3.41 | 0.44 | 1.2 | B 85%, O 15%; stretches B–O |
| 1020.1 | A | 0.0068 | 0.0760 | 0.838 | 0.494 | 0.37 | 0.2 | B 59%, O 41%; stretches B–O |
| 1036.7 | A | 0.0084 | 0.285 | 2.37 | 1.77 | 0.56 | 0.6 | B 71%, O 29%; stretches B–O |
| 1042.5 | A | 0.0117 | 0.0366 | 0.784 | 0.836 | 0.16 | 0.3 | B 57%, O 43%; stretches B–O |
| 1053.5 | A | 0.0549 | 0.0641 | 2.92 | 2.47 | 0.07 | 0.8 | B 76%, O 24%; stretches B–O |
| 1069.5 | A | 0.0194 | 0.0869 | 1.48 | 1.30 | 0.21 | 0.4 | B 53%, O 46%; stretches B–O |
| 1074.8 | A | 0.0203 | 0.116 | 1.73 | 1.93 | 0.25 | 0.6 | B 76%, O 24%; stretches B–O |
| 1088.3 | A | 0.0409 | 0.242 | 3.53 | 2.62 | 0.26 | 0.9 | B 70%, O 30%; stretches B–O |
| 1096.8 | A | 0.0731 | 0.286 | 5.29 | 3.85 | 0.19 | 1.2 | B 63%, O 37%; stretches B–O |
| 1107.4 | A | 0.115 | 0.138 | 6.16 | 5.90 | 0.07 | 1.9 | B 68%, O 32%; stretches B–O |
| 1112.4 | A | 0.0003 | 0.465 | 3.26 | 3.37 | 0.75 | 1.1 | B 73%, O 27%; stretches B–O |
| 1128.7 | A | 0.0195 | 0.0608 | 1.30 | 1.33 | 0.16 | 0.4 | B 67%, O 33%; stretches B–O |
| 1133.4 | A | 0.0007 | 0.136 | 0.984 | 1.65 | 0.71 | 0.5 | B 57%, O 42%; stretches B–O |
| 1157.2 | A | 0.0003 | 0.484 | 3.40 | 1.64 | 0.75 | 0.5 | B 52%, O 48%; stretches B–O |
| 1172.4 | A | 0.0025 | 0.632 | 4.53 | 3.34 | 0.72 | 1.0 | B 63%, O 36%; stretches B–O |
| 1185.3 | A | 0.0033 | 0.103 | 0.869 | 1.25 | 0.55 | 0.4 | B 71%, O 29%; stretches B–O |
| 1186.6 | A | 0.0072 | 0.161 | 1.45 | 1.43 | 0.50 | 0.4 | B 73%, O 27%; stretches B–O |
| 1206.9 | A | 0.0595 | 0.660 | 7.30 | 5.85 | 0.37 | 1.7 | B 60%, O 40%; stretches B–O |
| 1220.1 | A | 0.0092 | 0.358 | 2.92 | 2.12 | 0.58 | 0.6 | B 60%, O 40%; stretches B–O |
| 1225.2 | A | 0.0022 | 0.124 | 0.966 | 1.30 | 0.62 | 0.4 | B 57%, O 43%; stretches B–O |
| 1254.0 | A | 0.0025 | 0.521 | 3.76 | 3.04 | 0.71 | 0.8 | B 58%, O 42%; stretches B–O |

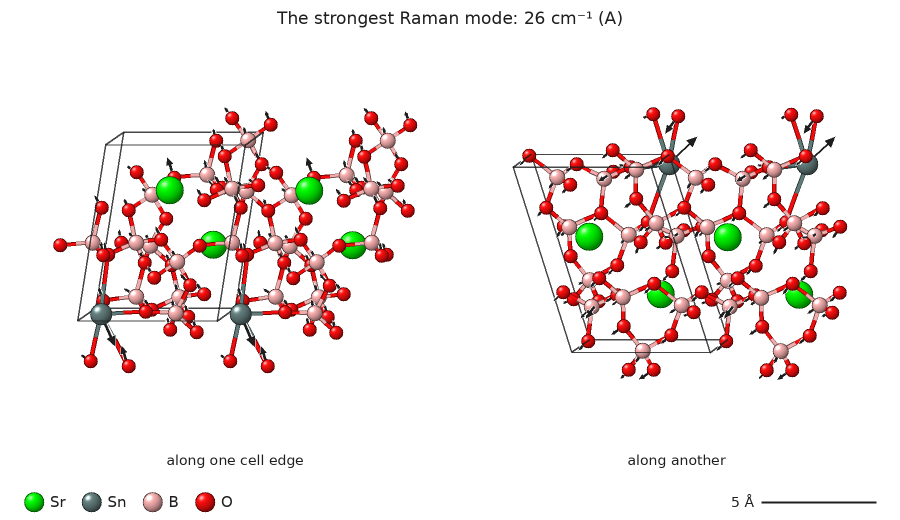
The strongest Raman mode of polymorph F1 of Sr2SnB12O21, at 26 cm⁻¹ (A). Its kinetic energy and motion: Sn 79%, O 16%. The arrows give the atoms' displacements, much enlarged and seen along two edges of the cell. Those under 15% of the largest are left out.

With each line a Lorentzian of 6 cm⁻¹, an assumed width, the spectrum's peaks are as follows, in % of the tallest.

| cm⁻¹ | Height |
| --- | --- |
| 26 | 100.0 |
| 98 | 16.9 |
| 112 | 56.5 |
| 131 | 4.8 |
| 149 | 15.4 |
| 160 | 6.1 |
| 177 | 3.8 |
| 220 | 5.2 |
| 251 | 5.4 |
| 263 | 6.8 |
| 269 | 7.8 |
| 296 | 4.9 |
| 300 | 4.4 |
| 318 | 2.1 |
| 350 | 1.7 |
| 356 | 2.4 |
| 382 | 1.1 |
| 406 | 8.0 |
| 438 | 2.0 |
| 450 | 1.4 |
| 480 | 6.0 |
| 497 | 0.7 |
| 520 | 3.3 |
| 547 | 3.4 |
| 573 | 0.8 |
| 580 | 0.5 |
| 596 | 0.5 |
| 610 | 0.7 |
| 615 | 0.7 |
| 626 | 3.2 |
| 632 | 1.8 |
| 638 | 3.8 |
| 649 | 1.0 |
| 659 | 1.7 |
| 686 | 1.3 |
| 701 | 0.9 |
| 721 | 0.7 |
| 745 | 0.5 |
| 761 | 0.6 |
| 768 | 0.3 |
| 784 | 1.0 |
| 792 | 0.6 |
| 797 | 0.6 |
| 803 | 0.4 |
| 818 | 0.5 |
| 826 | 0.6 |
| 834 | 0.6 |
| 848 | 0.4 |
| 874 | 1.1 |
| 882 | 0.9 |
| 895 | 0.4 |
| 920 | 0.6 |
| 929 | 0.3 |
| 946 | 0.5 |
| 970 | 0.8 |
| 985 | 0.7 |
| 1002 | 0.6 |
| 1014 | 1.3 |
| 1037 | 0.8 |
| 1042 | 0.5 |
| 1054 | 1.0 |
| 1070 | 0.7 |
| 1075 | 0.9 |
| 1088 | 1.1 |
| 1097 | 1.6 |
| 1108 | 2.3 |
| 1129 | 0.7 |
| 1133 | 0.7 |
| 1157 | 0.6 |
| 1172 | 1.1 |
| 1186 | 0.9 |
| 1207 | 1.8 |
| 1220 | 0.8 |
| 1254 | 0.9 |

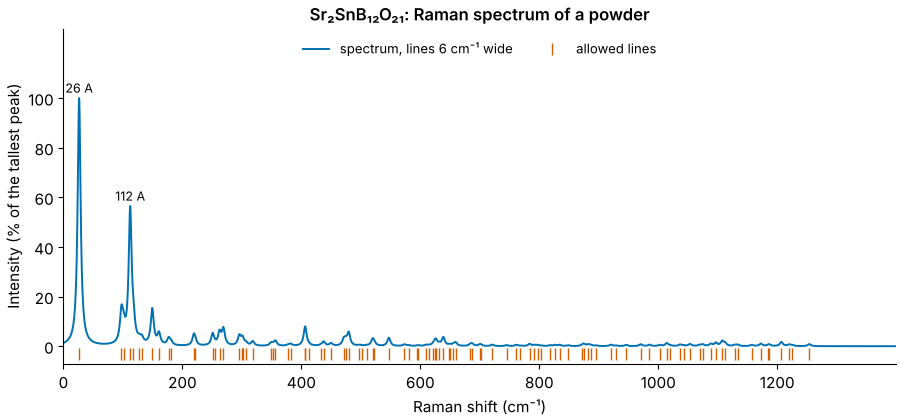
The Stokes Raman spectrum of a powder of polymorph F1 of Sr2SnB12O21, for a laser at 532 nm and 300 K, with resonance left out, with an assumed width of 6 cm⁻¹. The ticks mark every real line that symmetry allows.

## Error bars

The program's estimate of 0.0168 Å² is 0% of the largest slope, 5.57 Å². An area goes as a slope's square, so the strongest lines' areas are within about 1%, and weak lines' less well.

The error bars are numerical, and rounded up. They leave out the functional's own error, which is usually the larger, and all effects of temperature.

```
Our DFT code, r²SCAN, the Raman tensors by third-order perturbation theory: 36 atoms (P1 at rest), 3×3×2 k-points, 500 eV, 10 s on one NVIDIA H100 GPU
```

## Limits

The polarisability is the static one. Widths are assumed, and overtones and longitudinal lines are left out.
